# Piezoelectricity, polarisation and second harmonics: KRbTa3AuO9, polymorph F1

The nominal charges in KRbTa3AuO9 are K +1, Rb +1, Ta +5, Au +1 and O -2.

Polymorph F1 of KRbTa3AuO9 has several orderings, and each that is calculated stands for those nearest to it. At 300 K, ordering F1-1 (P-1) stands for 68% and ordering F1-8 (P1) stands for 28% of the polymorph. Orderings that stand for the other 4% weren't taken further.

## Ordering F1-8 (P1)

### Strained cells

The point group 1 has no inversion centre, so a strain can polarise the crystal. The relaxed cell was strained in each of the six ways, in both senses, with the atoms held at their fractional places. Each cell gave its polarisation as a Berry phase, its stress and its forces, in r²SCAN+rVV10 in our DFT code, on a mesh of 4×3×3 k-points. Shears are engineering strains, and a positive stress is a tension. The phases are along the cell's three vectors, in cycles, and only their changes mean anything. For each cell our DFT code printed the axis, the mesh, and the electronic, ionic and total phases, and returned the stress in GPa, as xx, yy, zz, yz, xz and xy, and the forces in eV/Å:

```
strain xx +1%
b1 4×3×3 0.16096772 259.86423146 260.02519917
b2 4×3×3 0.14153233 259.85161224 259.99314457
b3 4×3×3 0.03229844 259.96017435 259.99247279
stress 2.3051 1.1888 1.2419 -0.0520 0.0626 0.0680
O1 -0.20831 -0.03438 -0.01296
O2 -0.07281 0.09881 0.05926
O3 0.03304 0.00642 0.03786
O4 0.00749 -0.01067 -0.04151
O5 -0.03953 -0.05072 0.01974
O6 -0.05191 -0.04630 -0.10955
O7 0.03490 0.10187 -0.05987
O8 0.02405 0.00735 0.05267
O9 -0.06442 0.04825 -0.07535
O10 -0.04893 -0.06303 0.00754
O11 0.10309 -0.15428 -0.04028
O12 0.12754 0.03049 0.03418
O13 -0.13052 -0.03484 -0.03897
O14 -0.09090 0.14868 0.04048
O15 0.06222 -0.04153 0.07316
O16 0.04789 0.05671 -0.00226
O17 -0.03322 -0.09912 0.06151
O18 -0.02021 -0.00463 -0.05212
O19 0.04338 0.05291 -0.01875
O20 0.06199 0.04796 0.10710
O21 -0.03452 -0.01308 -0.04386
O22 -0.01205 0.01348 0.05292
O23 0.08168 -0.10011 -0.06596
O24 0.20059 0.03229 0.00702
O25 -0.12272 0.01106 -0.00957
O26 -0.07012 0.04085 0.02815
O27 -0.04069 0.04182 -0.03897
O28 0.02363 0.00780 -0.00134
O29 -0.06151 -0.11696 -0.00382
O30 -0.09573 -0.06201 -0.09417
O31 0.05904 0.11557 0.00506
O32 0.10015 0.06291 0.09550
O33 0.04338 -0.03425 0.03410
O34 -0.02108 -0.01006 0.00248
O35 0.06872 -0.04252 -0.02780
O36 0.11817 -0.01031 0.01267
K1 -0.00677 -0.01507 -0.00326
K2 -0.00763 -0.00992 -0.00988
K3 0.01102 0.01623 -0.02680
K4 -0.01066 -0.01645 0.02754
Rb1 0.00294 0.01427 0.00663
Rb2 0.00715 0.01621 0.01366
Rb3 -0.00075 -0.01599 -0.00630
Rb4 0.00026 0.02282 0.00691
Ta1 -0.01363 0.09150 0.04809
Ta2 0.00646 0.02139 -0.10502
Ta3 0.00140 -0.02496 0.10972
Ta4 0.02854 -0.01926 -0.01679
Ta5 -0.04336 0.02891 0.00591
Ta6 0.03423 0.03965 -0.00527
Ta7 0.04694 -0.03897 0.05770
Ta8 0.00974 -0.08859 -0.04506
Ta9 -0.02333 0.04263 0.07247
Ta10 -0.04734 0.03597 -0.05820
Ta11 -0.03159 -0.04817 -0.00200
Ta12 0.01443 -0.04992 -0.06485
Au1 0.00602 -0.01813 0.03925
Au2 -0.00728 0.01925 -0.03847
Au3 -0.06251 0.00983 0.00976
Au4 0.06394 -0.00967 -0.01009

strain xx -1%
b1 4×3×3 0.15955422 259.86423146 260.02378568
b2 4×3×3 0.14237047 259.85161224 259.99398271
b3 4×3×3 0.03216412 259.96017435 259.99233847
stress -2.3840 -1.2629 -1.3350 0.0695 -0.0720 -0.0856
O1 0.20958 0.03685 0.01137
O2 0.07353 -0.09978 -0.06010
O3 -0.03382 -0.00640 -0.04224
O4 -0.00650 0.01226 0.04283
O5 0.04352 0.05725 -0.02464
O6 0.05583 0.05082 0.11707
O7 -0.03936 -0.10816 0.06428
O8 -0.02993 -0.00689 -0.05929
O9 0.06613 -0.04956 0.08132
O10 0.04979 0.06585 -0.00832
O11 -0.10266 0.15405 0.04302
O12 -0.13030 -0.03680 -0.03586
O13 0.13494 0.04099 0.04045
O14 0.08917 -0.14751 -0.04101
O15 -0.06295 0.04209 -0.07682
O16 -0.04730 -0.05748 0.00113
O17 0.03817 0.10728 -0.06350
O18 0.02520 0.00442 0.05933
O19 -0.04780 -0.05971 0.02181
O20 -0.06879 -0.04895 -0.11631
O21 0.03245 0.01283 0.04557
O22 0.00961 -0.01266 -0.05651
O23 -0.08258 0.10299 0.06522
O24 -0.20087 -0.03406 -0.00428
O25 0.12365 -0.01086 0.00942
O26 0.06945 -0.04239 -0.02830
O27 0.04072 -0.04237 0.03734
O28 -0.02572 -0.00924 0.00252
O29 0.06994 0.12151 0.00197
O30 0.10710 0.06132 0.10311
O31 -0.06839 -0.12133 -0.00082
O32 -0.11444 -0.06091 -0.10566
O33 -0.04347 0.03652 -0.03327
O34 0.02379 0.01235 -0.00412
O35 -0.06942 0.04268 0.02834
O36 -0.11937 0.01066 -0.01658
K1 0.00639 0.02121 0.00442
K2 0.00725 0.01136 0.01070
K3 -0.01210 -0.01744 0.02922
K4 0.01149 0.01775 -0.02944
Rb1 -0.00148 -0.01309 -0.00622
Rb2 -0.00544 -0.01853 -0.01556
Rb3 -0.00061 0.01325 0.00561
Rb4 0.00119 -0.02792 -0.00799
Ta1 0.02297 -0.09732 -0.05006
Ta2 -0.00327 -0.02464 0.11430
Ta3 -0.00436 0.02597 -0.11750
Ta4 -0.03728 0.02786 0.00952
Ta5 0.05300 -0.03898 -0.00212
Ta6 -0.03393 -0.04344 -0.00029
Ta7 -0.04660 0.04285 -0.06148
Ta8 -0.01342 0.09296 0.05115
Ta9 0.03094 -0.04797 -0.07574
Ta10 0.04770 -0.04168 0.06227
Ta11 0.02955 0.04646 0.00765
Ta12 -0.02173 0.05261 0.07236
Au1 -0.00584 0.02149 -0.04141
Au2 0.00750 -0.02126 0.04099
Au3 0.06696 -0.00817 -0.00897
Au4 -0.06782 0.00901 0.01008

strain yy +1%
b1 4×3×3 0.15978565 259.86423146 260.02401711
b2 4×3×3 0.14237574 259.85161224 259.99398798
b3 4×3×3 0.03247173 259.96017435 259.99264608
stress 1.1832 2.9600 1.0485 0.2472 -0.2218 0.0252
O1 -0.05603 -0.18010 0.01987
O2 -0.08918 0.33813 0.21386
O3 0.02116 0.00469 0.01439
O4 0.03902 0.00145 -0.02636
O5 0.01850 -0.16223 0.01894
O6 0.06262 -0.17748 -0.10244
O7 -0.05744 0.26683 0.00700
O8 -0.06280 0.04092 0.01352
O9 -0.01937 -0.01092 -0.02261
O10 -0.08733 -0.13189 0.02240
O11 0.18541 -0.51242 -0.07925
O12 0.00273 0.18708 0.01399
O13 -0.01331 -0.18778 -0.01749
O14 -0.17330 0.51216 0.09510
O15 0.02339 -0.00084 0.02777
O16 0.08505 0.13290 -0.01752
O17 0.05995 -0.27108 0.00277
O18 0.07005 -0.03139 -0.01319
O19 -0.01722 0.15614 -0.01690
O20 -0.05852 0.18423 0.09771
O21 -0.02219 -0.00840 -0.01270
O22 -0.03445 0.01918 0.03574
O23 0.09049 -0.29241 -0.21368
O24 0.04998 0.18216 -0.01509
O25 0.01774 -0.02078 0.06910
O26 -0.14090 0.13917 0.10035
O27 0.00692 0.03020 0.00481
O28 0.05460 0.02879 -0.00147
O29 0.00614 -0.24294 -0.06012
O30 0.03385 -0.23332 -0.07190
O31 -0.01048 0.24161 0.06088
O32 -0.03287 0.23701 0.07107
O33 -0.00674 -0.02486 -0.00550
O34 -0.05475 -0.03176 -0.00031
O35 0.14222 -0.15054 -0.09894
O36 -0.01982 0.03345 -0.06837
K1 0.00561 -0.00756 0.01313
K2 -0.00730 -0.00173 0.02119
K3 -0.02107 -0.01728 0.00254
K4 0.02169 0.01762 -0.00067
Rb1 0.02179 -0.01691 0.00674
Rb2 0.00843 0.00486 -0.02678
Rb3 -0.02012 0.01404 -0.00820
Rb4 0.00083 0.00576 -0.02305
Ta1 0.03392 -0.12313 -0.29928
Ta2 0.19721 0.02362 -0.02841
Ta3 -0.20255 -0.03610 0.03009
Ta4 -0.13351 0.41475 0.16057
Ta5 0.12431 -0.41006 -0.17620
Ta6 0.12432 0.09194 -0.00191
Ta7 -0.12510 -0.06509 -0.08006
Ta8 -0.03941 0.08604 0.29892
Ta9 0.00192 -0.10887 -0.20631
Ta10 0.12674 0.05643 0.07843
Ta11 -0.12429 -0.10478 -0.01256
Ta12 -0.00454 0.11150 0.20839
Au1 0.01357 -0.02583 0.04415
Au2 -0.01420 0.02812 -0.04590
Au3 -0.04379 0.02883 0.01911
Au4 0.04241 -0.03114 -0.01940

strain yy -1%
b1 4×3×3 0.16074874 259.86423146 260.02498020
b2 4×3×3 0.14152150 259.85161224 259.99313374
b3 4×3×3 0.03198217 259.96017435 259.99215652
stress -1.2693 -3.1393 -1.1263 -0.2875 0.2513 -0.0213
O1 0.04941 0.19144 -0.02389
O2 0.09507 -0.35212 -0.22989
O3 -0.02254 -0.00386 -0.01798
O4 -0.03707 0.00365 0.02576
O5 -0.02740 0.16523 -0.02262
O6 -0.07645 0.19558 0.10734
O7 0.06614 -0.28046 -0.01054
O8 0.07512 -0.04668 -0.01336
O9 0.01993 0.01777 0.02472
O10 0.09377 0.13868 -0.02570
O11 -0.20459 0.54869 0.09009
O12 0.00299 -0.20306 -0.01484
O13 0.00975 0.20347 0.01809
O14 0.19075 -0.54794 -0.10512
O15 -0.02327 -0.00496 -0.02817
O16 -0.08998 -0.13851 0.01911
O17 -0.06819 0.28688 0.00288
O18 -0.08294 0.03607 0.01352
O19 0.02617 -0.15846 0.01864
O20 0.07082 -0.20058 -0.10403
O21 0.02096 0.00699 0.01334
O22 0.02950 -0.02379 -0.03688
O23 -0.09548 0.30320 0.22618
O24 -0.04225 -0.19342 0.01964
O25 -0.03012 0.01866 -0.07827
O26 0.15401 -0.14326 -0.10671
O27 -0.00881 -0.02737 -0.00721
O28 -0.05614 -0.02634 0.00052
O29 -0.00997 0.24581 0.06651
O30 -0.04319 0.25179 0.07596
O31 0.01373 -0.24609 -0.06498
O32 0.03976 -0.25485 -0.07623
O33 0.00901 0.02418 0.00730
O34 0.05747 0.03063 0.00069
O35 -0.15700 0.15457 0.10591
O36 0.03155 -0.03153 0.07342
K1 -0.00493 0.01366 -0.01458
K2 0.00753 0.00223 -0.02250
K3 0.02421 0.02130 -0.00275
K4 -0.02507 -0.02149 0.00124
Rb1 -0.02203 0.01910 -0.00626
Rb2 -0.00766 -0.00622 0.02740
Rb3 0.02031 -0.01792 0.00764
Rb4 -0.00161 -0.01011 0.02572
Ta1 -0.04367 0.12770 0.31924
Ta2 -0.20872 -0.02247 0.04033
Ta3 0.21449 0.03493 -0.04038
Ta4 0.15131 -0.44216 -0.17722
Ta5 -0.14116 0.43738 0.19050
Ta6 -0.13005 -0.08712 -0.00213
Ta7 0.13273 0.06364 0.07712
Ta8 0.05443 -0.08734 -0.31365
Ta9 -0.01107 0.10889 0.22021
Ta10 -0.13444 -0.05570 -0.07479
Ta11 0.12887 0.09527 0.01649
Ta12 0.01297 -0.11588 -0.21833
Au1 -0.01384 0.02913 -0.04423
Au2 0.01477 -0.03038 0.04665
Au3 0.04688 -0.02678 -0.01899
Au4 -0.04478 0.03036 0.02009

strain zz +1%
b1 4×3×3 0.16019705 259.86423146 260.02442851
b2 4×3×3 0.14186290 259.85161224 259.99347514
b3 4×3×3 0.03201524 259.96017435 259.99218958
stress 1.2428 1.0556 2.5428 0.0654 0.2512 0.0155
O1 -0.09827 -0.04653 -0.12509
O2 -0.06213 0.17623 0.17150
O3 0.07555 0.04302 0.08082
O4 0.02542 0.02503 -0.03668
O5 0.01540 -0.03731 0.01838
O6 -0.03971 -0.03081 -0.21826
O7 0.04602 0.06339 -0.11841
O8 0.03630 0.03821 0.16344
O9 -0.10298 0.05019 -0.09201
O10 -0.00770 0.00751 -0.03287
O11 0.03854 -0.06186 -0.01858
O12 0.04264 0.04658 0.13209
O13 -0.03950 -0.04939 -0.13042
O14 -0.04092 0.07659 0.02990
O15 0.10747 -0.04154 0.10015
O16 0.00462 -0.01135 0.03475
O17 -0.04149 -0.06758 0.12107
O18 -0.03080 -0.03020 -0.17669
O19 -0.01382 0.03708 -0.01236
O20 0.04726 0.02914 0.19758
O21 -0.07632 -0.05440 -0.08873
O22 -0.03370 -0.02889 0.05219
O23 0.07140 -0.18373 -0.19483
O24 0.10281 0.05013 0.12235
O25 -0.04438 0.00054 -0.10255
O26 -0.05523 0.09831 0.13109
O27 -0.00916 0.08678 -0.03429
O28 0.01395 0.00187 -0.00585
O29 0.00878 -0.13306 -0.03318
O30 -0.07413 -0.01727 -0.18394
O31 -0.00581 0.13277 0.02346
O32 0.07515 0.01387 0.18357
O33 0.00931 -0.07853 0.02659
O34 -0.01211 -0.00320 0.00037
O35 0.05422 -0.09514 -0.12240
O36 0.04234 -0.00097 0.10567
K1 0.00263 -0.00660 -0.01200
K2 0.01973 -0.00466 -0.00793
K3 0.01688 0.02744 0.00143
K4 -0.01606 -0.02776 -0.00051
Rb1 -0.00661 -0.00333 0.01306
Rb2 -0.02532 -0.00156 0.01440
Rb3 0.00923 0.00162 -0.01645
Rb4 -0.00806 0.00559 0.01828
Ta1 0.05156 -0.11093 0.05220
Ta2 -0.14280 -0.01119 -0.12657
Ta3 0.14434 0.01662 0.12785
Ta4 0.02991 -0.11456 -0.13595
Ta5 -0.04023 0.10403 0.12620
Ta6 -0.09282 -0.00162 0.06580
Ta7 0.21015 0.03053 0.12987
Ta8 -0.06152 0.13273 -0.02638
Ta9 0.06692 -0.10114 0.09815
Ta10 -0.21261 -0.03173 -0.12477
Ta11 0.09427 0.00335 -0.06663
Ta12 -0.06958 0.08739 -0.10115
Au1 -0.00943 -0.02455 0.04972
Au2 0.00914 0.02447 -0.04661
Au3 -0.02537 0.00725 0.00864
Au4 0.02665 -0.00689 -0.00849

strain zz -1%
b1 4×3×3 0.16033060 259.86423146 260.02456205
b2 4×3×3 0.14202701 259.85161224 259.99363925
b3 4×3×3 0.03246404 259.96017435 259.99263838
stress -1.3344 -1.1187 -2.6664 -0.0515 -0.2932 -0.0214
O1 0.10582 0.04765 0.13064
O2 0.06383 -0.18296 -0.17514
O3 -0.08184 -0.04616 -0.08867
O4 -0.02640 -0.02597 0.03680
O5 -0.01801 0.04127 -0.01968
O6 0.04247 0.03413 0.22343
O7 -0.05371 -0.06598 0.12719
O8 -0.04210 -0.03919 -0.16865
O9 0.11082 -0.05213 0.09773
O10 0.00656 -0.00920 0.03501
O11 -0.03881 0.05932 0.01919
O12 -0.04738 -0.05215 -0.13796
O13 0.04537 0.05471 0.13595
O14 0.04044 -0.07359 -0.02864
O15 -0.11479 0.04253 -0.10434
O16 -0.00178 0.01482 -0.03829
O17 0.04967 0.07227 -0.12745
O18 0.03616 0.03068 0.18397
O19 0.01658 -0.04102 0.01129
O20 -0.05192 -0.02944 -0.20281
O21 0.08013 0.05777 0.09434
O22 0.03359 0.03275 -0.05454
O23 -0.07361 0.19356 0.19782
O24 -0.11021 -0.05078 -0.12683
O25 0.04546 -0.00164 0.10960
O26 0.05566 -0.10397 -0.13464
O27 0.00800 -0.09244 0.03194
O28 -0.01497 -0.00156 0.00566
O29 -0.01005 0.13791 0.03643
O30 0.08121 0.01291 0.18983
O31 0.00567 -0.13909 -0.02369
O32 -0.08447 -0.00815 -0.19034
O33 -0.00755 0.08577 -0.02412
O34 0.01399 0.00388 -0.00028
O35 -0.05592 0.09899 0.12586
O36 -0.04385 0.00269 -0.11682
K1 -0.00320 0.01143 0.01449
K2 -0.02123 0.00450 0.00980
K3 -0.01863 -0.02949 -0.00240
K4 0.01749 0.02988 0.00195
Rb1 0.00848 0.00498 -0.01413
Rb2 0.02828 0.00163 -0.01799
Rb3 -0.01114 -0.00488 0.01741
Rb4 0.00957 -0.00908 -0.02105
Ta1 -0.05646 0.11603 -0.05758
Ta2 0.15595 0.01258 0.13449
Ta3 -0.15684 -0.01969 -0.13350
Ta4 -0.03332 0.12242 0.13875
Ta5 0.04432 -0.11293 -0.13320
Ta6 0.09864 0.00813 -0.08074
Ta7 -0.22534 -0.03296 -0.13804
Ta8 0.07209 -0.14052 0.03356
Ta9 -0.07645 0.10427 -0.10526
Ta10 0.22824 0.03196 0.13290
Ta11 -0.10247 -0.01582 0.08059
Ta12 0.07801 -0.09265 0.11264
Au1 0.01129 0.02856 -0.05306
Au2 -0.01064 -0.02721 0.04994
Au3 0.02795 -0.00418 -0.00707
Au4 -0.02866 0.00483 0.00768

strain yz +2%
b1 4×3×3 0.15995450 259.86423146 260.02418595
b2 4×3×3 0.14304790 259.85161224 259.99466014
b3 4×3×3 0.03181618 259.96017435 259.99199053
stress -0.1598 0.4629 0.0732 1.9317 0.0934 -0.4409
O1 0.00100 0.01010 -0.16124
O2 -0.09401 0.37274 0.32103
O3 0.04426 0.01586 0.06788
O4 -0.02394 0.02097 0.04913
O5 0.13340 0.05729 -0.14366
O6 0.10998 -0.25145 -0.06151
O7 -0.13688 0.01141 0.19140
O8 -0.08188 0.11998 0.05419
O9 0.00518 -0.01111 0.02762
O10 0.04685 0.06596 0.02083
O11 0.07878 -0.20657 -0.08133
O12 -0.10360 0.04679 0.16439
O13 0.09258 -0.05607 -0.16543
O14 -0.07939 0.23019 0.10613
O15 0.00484 0.01825 -0.01273
O16 -0.04073 -0.05814 -0.02973
O17 0.13223 0.00498 -0.19761
O18 0.08289 -0.11253 -0.04516
O19 -0.13734 -0.05324 0.14564
O20 -0.09949 0.24354 0.06157
O21 -0.05428 -0.00950 -0.08317
O22 0.03617 -0.01582 -0.06587
O23 0.10624 -0.36087 -0.35018
O24 -0.01674 -0.01227 0.17152
O25 0.10763 0.10231 -0.05653
O26 -0.13265 0.16746 0.17490
O27 0.06211 0.00712 0.11920
O28 -0.03316 0.02912 -0.00169
O29 0.14478 -0.09899 -0.29578
O30 0.03245 -0.18248 -0.07568
O31 -0.14682 0.09916 0.30151
O32 -0.03722 0.17935 0.06951
O33 -0.05727 -0.00772 -0.11079
O34 0.03536 -0.02857 -0.00097
O35 0.13573 -0.17161 -0.16913
O36 -0.12002 -0.09518 0.05342
K1 -0.03433 0.04907 -0.00082
K2 -0.02311 0.04321 0.01544
K3 0.01578 0.00201 0.05765
K4 -0.01718 0.00162 -0.05768
Rb1 0.00133 0.00129 -0.01027
Rb2 0.04111 -0.05147 -0.02610
Rb3 -0.00647 -0.00684 0.00611
Rb4 0.04748 -0.06799 0.00191
Ta1 -0.00520 -0.65507 -0.28898
Ta2 -0.17635 -0.25086 -0.01236
Ta3 0.16307 0.25143 0.01779
Ta4 -0.06535 0.38870 -0.08306
Ta5 0.06075 -0.41350 0.06727
Ta6 -0.25116 -0.10847 0.02521
Ta7 0.24955 0.01521 -0.08412
Ta8 0.00345 0.65411 0.34181
Ta9 -0.09195 -0.46597 -0.21862
Ta10 -0.24723 -0.03329 0.07520
Ta11 0.25288 0.10417 -0.02121
Ta12 0.09054 0.47199 0.20030
Au1 -0.01212 0.00607 0.00250
Au2 0.00817 -0.00696 0.00130
Au3 -0.02097 0.06293 0.03572
Au4 0.02026 -0.06183 -0.03667

strain yz -2%
b1 4×3×3 0.16056822 259.86423146 260.02479967
b2 4×3×3 0.14087782 259.85161224 259.99249006
b3 4×3×3 0.03263823 259.96017435 259.99281258
stress 0.0825 -0.6059 -0.1609 -1.9577 -0.0607 0.4282
O1 -0.00131 -0.00185 0.16094
O2 0.10796 -0.41150 -0.35029
O3 -0.04628 -0.01512 -0.07099
O4 0.01960 -0.02264 -0.04832
O5 -0.14550 -0.05633 0.14249
O6 -0.11930 0.25979 0.06986
O7 0.13926 -0.01431 -0.19556
O8 0.09278 -0.11591 -0.05479
O9 -0.00562 0.00976 -0.02667
O10 -0.04467 -0.06155 -0.01929
O11 -0.08063 0.20665 0.07743
O12 0.10496 -0.05838 -0.16827
O13 -0.09225 0.06784 0.16905
O14 0.08145 -0.23219 -0.10185
O15 -0.00391 -0.01755 0.01359
O16 0.04061 0.05588 0.02664
O17 -0.13347 0.00015 0.20245
O18 -0.09441 0.10864 0.04764
O19 0.14971 0.05152 -0.14783
O20 0.10579 -0.24765 -0.07086
O21 0.05315 0.00876 0.08313
O22 -0.03152 0.02034 0.06154
O23 -0.12205 0.40029 0.38176
O24 0.01726 0.00412 -0.17030
O25 -0.11920 -0.10798 0.05391
O26 0.15087 -0.18765 -0.19658
O27 -0.06172 -0.00777 -0.11842
O28 0.03195 -0.02686 -0.00117
O29 -0.15516 0.11423 0.30848
O30 -0.03271 0.18415 0.07956
O31 0.15656 -0.11622 -0.31177
O32 0.03502 -0.18002 -0.07446
O33 0.05762 0.00994 0.10952
O34 -0.03345 0.02765 0.00429
O35 -0.15528 0.18990 0.18962
O36 0.13183 0.10093 -0.05401
K1 0.03425 -0.04502 -0.00079
K2 0.02283 -0.04241 -0.02012
K3 -0.01572 -0.00707 -0.05940
K4 0.01674 0.00355 0.05998
Rb1 -0.00043 0.00219 0.01167
Rb2 -0.03939 0.05006 0.03076
Rb3 0.00576 0.00168 -0.00737
Rb4 -0.04701 0.06589 -0.00022
Ta1 -0.00267 0.68018 0.31887
Ta2 0.17020 0.24084 -0.00109
Ta3 -0.15552 -0.24488 -0.00201
Ta4 0.07176 -0.37918 0.07998
Ta5 -0.06817 0.40469 -0.06758
Ta6 0.24709 0.09188 -0.03806
Ta7 -0.25004 -0.00530 0.11153
Ta8 0.01108 -0.67963 -0.37048
Ta9 0.07699 0.47948 0.23727
Ta10 0.24796 0.02233 -0.10264
Ta11 -0.25195 -0.09256 0.03554
Ta12 -0.07724 -0.48799 -0.21425
Au1 0.01150 -0.00161 -0.00668
Au2 -0.00739 0.00375 0.00291
Au3 0.02247 -0.06206 -0.03466
Au4 -0.02108 0.06208 0.03636

strain xz +2%
b1 4×3×3 0.16017669 259.86423146 260.02440815
b2 4×3×3 0.14207244 259.85161224 259.99368468
b3 4×3×3 0.03250331 259.96017435 259.99267765
stress 0.0464 -0.5224 0.4397 0.0847 2.5368 -0.2305
O1 -0.04562 0.01143 -0.22547
O2 0.07239 -0.13859 -0.13727
O3 0.13849 0.05545 0.10267
O4 -0.13056 -0.06919 0.04084
O5 0.06457 0.14521 0.04682
O6 -0.26367 0.14265 -0.08711
O7 -0.12625 -0.19513 0.11256
O8 0.15416 -0.10033 0.04602
O9 -0.21678 0.06261 -0.15486
O10 0.05373 0.05302 0.03285
O11 -0.07609 0.10451 0.05708
O12 0.09639 -0.12091 0.15681
O13 -0.10353 0.11064 -0.15177
O14 0.06912 -0.10585 -0.05888
O15 0.21329 -0.05124 0.16404
O16 -0.03985 -0.04572 -0.04088
O17 0.12432 0.18976 -0.10545
O18 -0.14841 0.10500 -0.03970
O19 -0.06368 -0.14981 -0.05084
O20 0.25749 -0.13145 0.09329
O21 -0.14174 -0.07126 -0.10189
O22 0.15094 0.08404 -0.06418
O23 -0.08084 0.14928 0.15899
O24 0.03497 -0.02874 0.23832
O25 -0.02863 0.11477 -0.12970
O26 0.01827 -0.20989 -0.13480
O27 -0.01388 0.11377 -0.07732
O28 -0.04745 -0.00881 -0.02538
O29 0.01614 0.20383 0.05588
O30 -0.22690 0.04796 -0.10887
O31 -0.01971 -0.20464 -0.04708
O32 0.22817 -0.05009 0.10886
O33 0.01448 -0.10069 0.06475
O34 0.04888 0.01283 0.02586
O35 -0.01780 0.21253 0.13337
O36 0.03417 -0.12357 0.13139
K1 -0.00462 -0.04809 0.00908
K2 -0.00919 -0.02580 0.03217
K3 -0.05221 0.03219 0.05167
K4 0.05241 -0.03308 -0.04904
Rb1 0.02229 0.00325 -0.00996
Rb2 0.02308 0.04032 -0.04941
Rb3 -0.02094 -0.00885 0.01575
Rb4 0.01177 0.06386 -0.02144
Ta1 0.10305 0.13653 0.21063
Ta2 -0.39327 -0.28492 -0.41477
Ta3 0.40414 0.26732 0.42621
Ta4 -0.01026 -0.14921 0.01300
Ta5 -0.00745 0.14604 -0.03442
Ta6 -0.14285 -0.52427 -0.24177
Ta7 0.23927 0.39903 0.55496
Ta8 -0.10303 -0.13918 -0.23484
Ta9 0.17465 -0.02561 0.34339
Ta10 -0.24002 -0.39358 -0.55590
Ta11 0.12769 0.52016 0.25989
Ta12 -0.17395 0.01375 -0.33925
Au1 0.07548 0.01884 0.02025
Au2 -0.07397 -0.02211 -0.01742
Au3 0.01047 -0.00943 -0.03153
Au4 -0.01114 0.00944 0.03379

strain xz -2%
b1 4×3×3 0.16030704 259.86423146 260.02453849
b2 4×3×3 0.14187013 259.85161224 259.99348237
b3 4×3×3 0.03197865 259.96017435 259.99215299
stress -0.2227 0.4232 -0.6505 -0.0693 -2.5902 0.2160
O1 0.06469 -0.01189 0.23236
O2 -0.07136 0.13214 0.13296
O3 -0.15177 -0.06327 -0.11877
O4 0.12521 0.06533 -0.03971
O5 -0.06397 -0.13714 -0.05271
O6 0.27444 -0.14293 0.10343
O7 0.11052 0.18433 -0.08736
O8 -0.16515 0.10781 -0.06057
O9 0.23768 -0.07040 0.17579
O10 -0.05467 -0.05418 -0.02904
O11 0.07412 -0.10312 -0.05281
O12 -0.10722 0.11749 -0.16124
O13 0.11546 -0.10721 0.15638
O14 -0.06782 0.10500 0.05659
O15 -0.23364 0.05735 -0.18322
O16 0.04281 0.04955 0.03522
O17 -0.10824 -0.17782 0.08326
O18 0.15882 -0.11311 0.05567
O19 0.06332 0.14135 0.05409
O20 -0.27058 0.13570 -0.11041
O21 0.15176 0.08098 0.11605
O22 -0.14557 -0.07552 0.05879
O23 0.07974 -0.13982 -0.15522
O24 -0.05416 0.02947 -0.24370
O25 0.03418 -0.12396 0.13584
O26 -0.01832 0.20538 0.13191
O27 0.01301 -0.13159 0.07793
O28 0.04586 0.00976 0.02354
O29 -0.00894 -0.18690 -0.05465
O30 0.25057 -0.05572 0.13012
O31 0.01050 0.18624 0.04968
O32 -0.25461 0.05895 -0.13084
O33 -0.01422 0.11892 -0.06542
O34 -0.04676 -0.01308 -0.02427
O35 0.01651 -0.20956 -0.13033
O36 -0.04022 0.13329 -0.14187
K1 0.00596 0.05386 -0.00882
K2 0.00932 0.02661 -0.03040
K3 0.04961 -0.03610 -0.04729
K4 -0.05022 0.03720 0.04516
Rb1 -0.01949 -0.00080 0.00792
Rb2 -0.02220 -0.04204 0.04601
Rb3 0.01783 0.00486 -0.01365
Rb4 -0.01249 -0.06851 0.02154
Ta1 -0.08585 -0.13854 -0.24125
Ta2 0.42769 0.28234 0.43871
Ta3 -0.43955 -0.26695 -0.44859
Ta4 -0.01561 0.17906 0.00595
Ta5 0.03603 -0.17591 0.01187
Ta6 0.15520 0.52074 0.23630
Ta7 -0.27085 -0.39755 -0.57654
Ta8 0.09179 0.13628 0.26678
Ta9 -0.17195 0.02728 -0.37346
Ta10 0.27274 0.38957 0.57765
Ta11 -0.14235 -0.52264 -0.25435
Ta12 0.17238 -0.01605 0.37332
Au1 -0.07232 -0.02005 -0.02432
Au2 0.07145 0.02444 0.02130
Au3 -0.00488 0.01392 0.02794
Au4 0.00577 -0.01279 -0.02928

strain xy +2%
b1 4×3×3 0.15943371 259.86423146 260.02366516
b2 4×3×3 0.14257055 259.85161224 259.99418279
b3 4×3×3 0.03232063 259.96017435 259.99249498
stress 0.0965 -0.0496 -0.0066 -0.4324 -0.2036 2.2766
O1 -0.13364 -0.11230 0.03438
O2 0.13549 -0.23006 -0.16092
O3 -0.04050 -0.00123 -0.01539
O4 0.03519 -0.03309 -0.04591
O5 -0.14210 0.10650 0.14657
O6 -0.10141 0.23106 0.16129
O7 0.27293 -0.17996 -0.16248
O8 -0.00320 -0.17928 -0.09268
O9 0.07343 0.04209 0.04484
O10 -0.12937 -0.11999 -0.00103
O11 -0.24322 0.45746 0.07845
O12 0.14458 0.02295 -0.12054
O13 -0.14998 -0.04202 0.10745
O14 0.22781 -0.43002 -0.08274
O15 -0.06213 -0.03446 -0.03409
O16 0.11440 0.11791 0.00701
O17 -0.27177 0.18008 0.15751
O18 0.00166 0.18693 0.09422
O19 0.14265 -0.11277 -0.14939
O20 0.09216 -0.22867 -0.14988
O21 0.03334 0.00217 0.00726
O22 -0.03946 0.04414 0.06885
O23 -0.14655 0.22555 0.17785
O24 0.13098 0.09967 -0.04797
O25 -0.03750 0.01436 0.09394
O26 0.04106 -0.37978 -0.21271
O27 0.04309 -0.02482 0.05414
O28 0.09725 0.00736 -0.01577
O29 -0.27009 0.07191 0.20910
O30 -0.10841 0.19430 0.04833
O31 0.26561 -0.08214 -0.20582
O32 0.10629 -0.19347 -0.05184
O33 -0.03769 0.02530 -0.05003
O34 -0.09478 -0.00942 0.01591
O35 -0.04120 0.38374 0.21312
O36 0.04091 -0.01679 -0.10312
K1 -0.02217 -0.01915 -0.03258
K2 -0.00755 -0.02832 -0.04776
K3 0.03609 -0.05144 0.00809
K4 -0.03698 0.05173 -0.00882
Rb1 0.01384 0.03545 0.00745
Rb2 0.02419 0.02925 0.06178
Rb3 -0.01612 -0.03276 -0.01273
Rb4 0.04204 0.02660 0.04802
Ta1 0.22433 0.34813 0.21224
Ta2 0.05853 0.57191 -0.08356
Ta3 -0.04844 -0.57608 0.06600
Ta4 -0.07462 -0.58835 -0.09635
Ta5 0.09245 0.57156 0.09553
Ta6 0.22335 0.32970 -0.26787
Ta7 -0.23353 -0.32917 0.21515
Ta8 -0.21562 -0.35392 -0.23768
Ta9 0.16515 0.35961 0.03381
Ta10 0.22674 0.33636 -0.20905
Ta11 -0.22243 -0.32535 0.26128
Ta12 -0.17662 -0.36197 -0.02833
Au1 -0.02949 -0.00725 0.01127
Au2 0.03158 0.01102 -0.01363
Au3 0.00011 -0.03836 -0.01123
Au4 -0.00068 0.03759 0.01100

strain xy -2%
b1 4×3×3 0.16105862 259.86423146 260.02529008
b2 4×3×3 0.14137394 259.85161224 259.99298618
b3 4×3×3 0.03215480 259.96017435 259.99232915
stress -0.2105 -0.1425 -0.0811 0.4370 0.2430 -2.2880
O1 0.12918 0.11458 -0.04225
O2 -0.13393 0.21874 0.15243
O3 0.03779 0.00189 0.01097
O4 -0.03624 0.03644 0.04935
O5 0.13669 -0.10564 -0.15610
O6 0.09066 -0.20663 -0.14755
O7 -0.25971 0.16287 0.15644
O8 0.01301 0.17907 0.09502
O9 -0.07398 -0.04019 -0.04378
O10 0.14345 0.14094 -0.00376
O11 0.23547 -0.42699 -0.06790
O12 -0.13806 -0.03636 0.12052
O13 0.14708 0.05589 -0.10787
O14 -0.22278 0.40386 0.07478
O15 0.06326 0.03223 0.03462
O16 -0.12731 -0.13739 -0.00466
O17 0.25930 -0.16036 -0.14982
O18 -0.01282 -0.18747 -0.09546
O19 -0.13759 0.11195 0.15712
O20 -0.08418 0.20681 0.13564
O21 -0.03326 -0.00330 -0.00606
O22 0.03765 -0.04882 -0.07630
O23 0.14382 -0.21186 -0.16927
O24 -0.12455 -0.10238 0.05690
O25 0.02923 -0.02571 -0.10936
O26 -0.03451 0.37938 0.20832
O27 -0.04298 0.02629 -0.05454
O28 -0.10729 -0.01194 0.01697
O29 0.26763 -0.06124 -0.20249
O30 0.09991 -0.17460 -0.04696
O31 -0.26304 0.07002 0.20055
O32 -0.10051 0.17485 0.04910
O33 0.03803 -0.02487 0.05029
O34 0.10550 0.01561 -0.01747
O35 0.03329 -0.38418 -0.20854
O36 -0.03317 0.02752 0.11450
K1 0.02460 0.02604 0.03272
K2 0.01037 0.03005 0.04900
K3 -0.03515 0.04917 -0.00651
K4 0.03562 -0.04944 0.00771
Rb1 -0.01756 -0.03667 -0.00861
Rb2 -0.02670 -0.03257 -0.06478
Rb3 0.01981 0.03238 0.01366
Rb4 -0.04413 -0.03259 -0.04820
Ta1 -0.21932 -0.37414 -0.18866
Ta2 -0.08742 -0.57766 0.10057
Ta3 0.07978 0.58098 -0.08157
Ta4 0.07456 0.57481 0.07450
Ta5 -0.09131 -0.56263 -0.07632
Ta6 -0.23824 -0.34502 0.26221
Ta7 0.25818 0.34381 -0.21091
Ta8 0.21654 0.38111 0.21820
Ta9 -0.15997 -0.38630 -0.02422
Ta10 -0.25052 -0.35241 0.20553
Ta11 0.23611 0.33710 -0.25434
Ta12 0.17055 0.38572 0.02233
Au1 0.02654 0.01373 -0.01044
Au2 -0.02829 -0.01633 0.01364
Au3 0.00666 0.04133 0.01469
Au4 -0.00572 -0.03948 -0.01358
```

A change of one cycle is a polarisation of one electron's charge times that vector over the volume. For the strain xx the phases change by 0.00141, -0.00084, 0.00013 over 2%. Multiplying by the unstrained vectors, dividing by 935.27 Å³ and by the strain, and taking 1 e/Å² as 16.022 C/m² gives 0.008, -0.006, 0.001 C/m² along x, y and z. Here and below a 3×6 matrix has the polarisation along x, y and z as rows and the strains xx, yy, zz, yz, xz and xy as columns. With the atoms held, and averaged over the symmetry, the piezoelectric tensor e in C/m² is:

```
 0.008  -0.004  -0.002   0.002   0.000  -0.004
-0.006   0.008  -0.002   0.007   0.001   0.005
 0.001   0.005  -0.004  -0.004   0.003   0.001
```

Real atoms don't stay put. The strain's forces on them, Λ, shift them by Φ⁻¹Λ, where Φ is the force constants, and the Born charges turn those shifts into a polarisation. The shifts, in Å for a strain of 1, are the following for one atom of each site, along x, y and z:

| Site | xx | yy | zz | yz | xz | xy |
| --- | --- | --- | --- | --- | --- | --- |
| O1 | -1.67 0.82 1.02 | 0.21 -1.51 0.12 | -0.18 0.41 0.13 | 0.01 -0.38 -0.48 | -0.09 -0.18 -0.83 | -0.51 -0.23 0.49 |
| O2 | -2.90 0.02 0.68 | -1.08 2.97 -0.81 | -0.03 0.12 2.23 | -0.97 0.25 0.42 | 1.07 0.13 -0.04 | 2.17 0.34 -0.58 |
| O3 | 0.45 0.13 -0.70 | 0.40 0.63 -0.80 | 0.72 0.00 -0.11 | -0.01 -0.64 -0.34 | 0.85 -1.04 -0.60 | 0.80 1.12 -0.13 |
| O4 | -0.57 -0.85 -1.19 | -0.29 0.63 -0.28 | -0.01 -0.17 -0.63 | -0.61 0.43 0.48 | -0.17 1.25 1.20 | 0.21 -0.15 -0.75 |
| O5 | -0.30 -0.30 -0.28 | 0.03 -0.69 1.64 | 0.27 -0.31 -0.42 | 0.27 0.91 -0.78 | 0.29 0.01 -0.23 | -1.10 0.66 0.75 |
| O6 | 0.51 0.03 -1.06 | 0.66 -2.14 -0.44 | 0.69 1.36 -3.19 | 0.84 -0.40 -0.46 | -1.33 0.64 0.06 | -0.37 -0.14 -0.24 |
| O7 | -0.28 0.27 -0.91 | -0.94 0.74 -0.94 | -0.32 0.09 -0.88 | -0.27 -0.32 1.83 | -0.68 0.28 0.35 | 1.09 -0.42 -0.04 |
| O8 | 0.16 -0.07 -0.22 | -0.37 0.17 -1.32 | 0.38 -1.03 1.51 | -0.29 -0.32 0.03 | 1.57 -0.78 -0.28 | 0.16 0.00 -0.24 |
| O9 | 0.94 1.11 -1.24 | 0.64 -0.47 -0.52 | 0.14 1.29 -1.11 | 0.44 -0.77 -0.41 | -0.29 1.41 -0.02 | 0.20 -0.49 -0.75 |
| O10 | -0.99 -1.21 -2.00 | -0.78 -0.04 0.03 | -0.58 -1.42 -1.91 | 0.10 0.73 -0.14 | -0.36 -0.54 -0.57 | -0.81 0.12 -0.55 |
| O11 | 2.03 -1.00 0.62 | 2.16 -2.33 1.30 | -1.02 -1.14 0.52 | 0.26 0.35 -2.25 | -0.78 0.05 -0.03 | -3.00 0.02 -0.63 |
| O12 | 0.86 -0.46 0.54 | -0.27 1.59 0.75 | -0.21 -0.35 0.49 | -0.06 0.86 0.79 | 0.24 -0.03 0.53 | -0.01 0.38 0.10 |
| O13 | -0.92 0.35 -0.62 | 0.16 -1.72 -0.80 | 0.10 -0.01 -0.90 | 0.03 -0.85 -0.82 | -0.27 0.06 -0.49 | -0.07 -0.40 -0.23 |
| O14 | -1.50 1.17 -0.49 | -1.78 2.42 -0.91 | 0.31 1.37 0.11 | -0.26 -0.26 2.42 | 0.44 -0.17 0.02 | 2.81 0.01 0.81 |
| O15 | -0.94 -1.07 1.23 | -0.68 0.32 0.61 | -0.36 -0.95 1.30 | -0.43 0.83 0.43 | 0.18 -1.54 0.10 | -0.16 0.74 0.73 |
| O16 | 1.02 1.14 2.07 | 0.72 0.08 0.11 | 0.33 1.65 2.21 | -0.06 -0.75 0.14 | 0.35 0.47 0.58 | 0.79 -0.01 0.60 |
| O17 | 0.13 -0.29 0.80 | 0.81 -0.90 0.96 | -0.10 0.31 1.37 | 0.21 0.40 -1.82 | 0.58 -0.29 -0.33 | -1.04 0.50 0.24 |
| O18 | -0.15 0.04 0.10 | 0.46 -0.18 1.19 | -0.01 0.55 -1.95 | 0.19 0.21 0.02 | -1.49 0.90 0.18 | -0.22 -0.10 0.26 |
| O19 | 0.38 0.20 0.29 | -0.02 0.63 -1.57 | -0.22 -0.07 0.82 | -0.34 -0.90 0.77 | -0.25 0.05 0.16 | 1.06 -0.75 -0.60 |
| O20 | -0.36 -0.02 1.01 | -0.47 2.35 0.26 | -0.53 -0.89 2.43 | -0.96 0.32 0.56 | 1.33 -0.66 -0.08 | 0.34 0.30 0.16 |
| O21 | -0.53 -0.19 0.75 | -0.53 -0.94 0.90 | -0.75 -1.11 -0.55 | 0.02 0.55 0.21 | -0.98 0.95 0.75 | -0.92 -1.42 -0.08 |
| O22 | 0.56 1.28 1.73 | 0.31 -0.17 0.80 | -0.23 1.33 1.79 | 0.52 -0.25 -0.41 | 0.22 -1.26 -1.09 | -0.18 0.13 0.75 |
| O23 | 4.00 0.67 -0.77 | 1.35 -2.30 0.65 | 0.74 1.42 -3.97 | 1.08 -0.03 -0.70 | -1.26 -0.26 0.12 | -2.66 -0.37 0.12 |
| O24 | 1.56 -0.87 -1.07 | -0.14 1.32 -0.10 | 0.14 0.05 0.23 | -0.06 0.48 0.51 | 0.01 0.13 0.86 | 0.52 0.29 -0.39 |
| O25 | -1.36 0.78 0.38 | -0.08 0.85 0.99 | -0.16 0.53 -0.26 | 0.15 0.32 -0.12 | -0.28 0.50 -0.25 | -0.43 -0.27 0.30 |
| O26 | -1.85 0.40 1.05 | -0.98 0.91 -1.11 | -0.48 -1.42 4.11 | -0.48 -0.54 0.49 | 0.82 -0.57 0.05 | 0.16 -1.73 0.28 |
| O27 | 0.14 2.01 -0.05 | 0.25 1.50 -0.95 | 0.43 2.27 1.15 | -0.18 -1.25 0.18 | -0.03 -0.89 0.18 | 0.85 0.44 -0.42 |
| O28 | -0.24 0.33 0.13 | -0.10 0.34 -1.14 | 0.32 -0.62 -0.39 | -0.21 -0.29 0.31 | 0.31 0.28 0.88 | 0.35 -1.44 -1.84 |
| O29 | -0.74 -0.60 -1.85 | 0.32 -2.75 0.21 | -0.49 -0.69 -2.30 | 0.11 -0.11 -1.64 | -0.55 -0.56 -0.99 | -1.80 0.35 0.27 |
| O30 | -1.72 -2.19 0.72 | 0.15 -2.16 0.80 | -0.45 -0.40 -1.42 | 0.21 0.37 -1.10 | -0.85 1.04 0.04 | -1.62 -0.14 0.15 |
| O31 | 0.86 0.61 1.72 | -0.38 2.75 -0.40 | 0.53 0.48 1.14 | -0.04 0.05 1.56 | 0.46 0.61 1.01 | 1.68 -0.42 -0.51 |
| O32 | 1.87 2.22 -0.84 | -0.04 2.16 -0.85 | 0.24 0.99 1.75 | -0.24 -0.26 1.13 | 0.72 -1.02 -0.04 | 1.58 0.20 -0.03 |
| O33 | 0.13 -1.88 -0.21 | -0.07 -1.32 0.82 | -0.27 -1.55 -1.02 | 0.16 1.36 -0.15 | 0.06 1.04 -0.23 | -0.89 -0.29 0.54 |
| O34 | 0.24 -0.44 -0.23 | 0.00 -0.48 0.97 | -0.28 -0.23 -0.47 | 0.19 0.12 -0.58 | -0.35 -0.18 -0.89 | -0.49 1.26 1.56 |
| O35 | 1.81 -0.51 -1.05 | 0.96 -1.11 1.22 | 0.40 0.48 -3.25 | 0.43 0.48 -0.40 | -0.74 0.62 -0.07 | -0.28 1.52 -0.05 |
| O36 | 1.23 -0.78 -0.31 | -0.06 -0.86 -0.90 | 0.08 -0.93 0.05 | -0.22 -0.30 0.12 | 0.32 -0.52 0.28 | 0.38 0.18 -0.35 |
| K1 | -1.40 -0.68 -0.09 | -1.91 0.10 1.26 | 1.17 -0.10 -1.09 | -1.23 0.51 -0.24 | 0.04 -0.85 0.76 | -0.50 0.41 -1.38 |
| K2 | -2.00 -0.32 -0.01 | -0.68 -0.94 0.76 | 2.24 0.22 -0.06 | -2.74 1.55 -0.08 | -0.77 -0.47 0.80 | 0.33 0.02 -0.27 |
| K3 | 1.00 0.59 -1.21 | -2.28 -1.09 0.04 | 3.17 0.10 0.79 | 0.77 -0.01 0.90 | -0.97 -0.82 0.44 | 1.50 -0.77 0.47 |
| K4 | -1.22 -0.57 1.39 | 2.30 1.06 0.07 | -3.51 -0.28 0.22 | -0.81 0.02 -0.77 | 1.11 0.84 -0.52 | -1.59 0.68 -0.24 |
| Rb1 | -0.19 -0.40 1.20 | 4.48 -3.76 -0.25 | -0.56 -0.19 0.73 | 0.15 0.06 0.55 | -0.23 0.15 0.26 | 0.25 0.66 -0.70 |
| Rb2 | 1.02 0.49 -0.14 | 0.58 1.08 -0.90 | -2.29 -0.23 0.20 | 3.52 -1.83 0.03 | 1.26 0.55 -0.85 | 0.91 -0.15 0.47 |
| Rb3 | 0.81 -0.13 -1.26 | -4.65 3.92 0.01 | 2.10 -0.20 -1.42 | -0.10 -0.09 -0.74 | 0.27 -0.25 -0.12 | -0.31 -0.35 0.54 |
| Rb4 | 0.22 0.44 0.55 | 1.76 -0.38 -1.63 | -0.98 0.27 1.71 | 1.12 -0.61 0.53 | 0.36 0.84 -0.97 | 1.23 -0.10 1.30 |
| Ta1 | -0.82 0.50 0.65 | -0.35 1.78 -0.56 | 0.12 0.23 1.27 | -0.46 -0.28 0.10 | 0.57 0.01 0.38 | 0.96 0.21 -0.42 |
| Ta2 | -0.23 0.01 0.00 | -0.38 0.97 0.56 | -0.44 -0.25 0.37 | -0.08 0.53 0.10 | -0.31 -1.40 -0.69 | 0.10 1.22 0.60 |
| Ta3 | 0.23 -0.05 0.03 | 0.35 -1.07 -0.53 | 0.37 0.19 -0.38 | 0.07 -0.51 -0.08 | 0.28 1.34 0.68 | -0.12 -1.12 -0.59 |
| Ta4 | 0.31 -1.08 -0.33 | 0.47 -1.58 0.52 | -0.50 -0.67 -0.54 | 0.21 0.36 -1.18 | -0.18 0.14 0.02 | -1.14 0.08 -0.52 |
| Ta5 | -0.31 1.05 0.33 | -0.51 1.51 -0.37 | 0.17 1.06 1.00 | -0.24 -0.28 1.23 | 0.06 -0.16 -0.02 | 1.15 0.06 0.63 |
| Ta6 | 0.39 0.70 -0.05 | 0.01 0.42 -0.18 | 0.04 0.79 1.06 | -0.36 -0.15 -0.41 | -0.10 -1.36 -0.63 | 0.17 0.36 -0.02 |
| Ta7 | -0.08 0.03 0.97 | -0.28 0.86 0.51 | -0.15 0.11 0.01 | 0.08 0.10 0.45 | -0.01 1.44 1.15 | -0.25 -1.16 -0.55 |
| Ta8 | 0.92 -0.31 -0.70 | 0.36 -1.56 0.62 | -0.03 0.14 -1.85 | 0.51 0.29 -0.16 | -0.62 -0.06 -0.34 | -1.00 -0.26 0.24 |
| Ta9 | -0.63 1.01 0.77 | 0.26 0.57 -1.42 | 0.53 0.20 1.69 | -0.42 -1.02 -0.07 | 0.56 -0.53 0.36 | 0.40 -0.36 -0.57 |
| Ta10 | 0.05 -0.14 -1.02 | 0.23 -0.99 -0.52 | 0.03 -0.77 -0.63 | -0.06 -0.19 -0.59 | 0.01 -1.35 -1.13 | 0.11 1.01 0.37 |
| Ta11 | -0.47 -0.71 0.01 | 0.00 -0.43 0.24 | -0.18 -0.25 -0.62 | 0.33 0.23 0.42 | 0.01 1.38 0.64 | -0.16 -0.31 0.14 |
| Ta12 | 0.55 -1.12 -0.82 | -0.31 -0.66 1.39 | -0.60 -0.58 -1.63 | 0.38 1.01 0.07 | -0.55 0.60 -0.44 | -0.50 0.29 0.65 |
| Au1 | 0.18 -0.29 -0.09 | -0.22 -0.29 0.12 | 0.63 -0.88 0.80 | -0.05 0.29 -0.29 | 1.25 -0.53 -0.21 | -0.40 0.35 0.25 |
| Au2 | -0.17 0.23 0.04 | 0.26 0.32 -0.30 | -0.45 0.34 -0.58 | -0.07 -0.37 0.39 | -1.18 0.59 0.16 | 0.37 -0.42 -0.21 |
| Au3 | -2.01 0.71 0.73 | -0.78 0.93 -0.07 | -0.41 -0.41 1.89 | -0.24 -0.08 0.22 | 0.30 0.02 -0.37 | -0.07 -1.12 0.40 |
| Au4 | 1.96 -0.78 -0.70 | 0.73 -1.03 0.15 | 0.42 -0.27 -1.55 | 0.16 0.05 -0.16 | -0.23 -0.01 0.36 | 0.00 0.96 -0.31 |

They add this to e, in C/m²:

```
-0.086  -0.025   0.018   0.025   0.021   0.049
-0.027  -0.030  -0.044  -0.015   0.006   0.004
 0.009   0.001   0.060   0.000  -0.022   0.013
```

So the whole tensor is:

```
-0.078  -0.030   0.016   0.027   0.021   0.045
-0.033  -0.023  -0.046  -0.008   0.008   0.008
 0.010   0.006   0.056  -0.004  -0.019   0.014
```

Its largest entry has a size of 0.08 ± 0.01 C/m². Worked out again, it changes by 0.001 with the Born charges raised by the program's estimate of their error. With the field's response in HSE06 instead it is 0.08 C/m², which the error bar leaves out.

The same shifts lower the elastic constants by ΛᵀΦ⁻¹Λ/V, from a mean of 266.6 GPa for C₁₁, C₂₂ and C₃₃ with the atoms held to 132.4. At zero field, in GPa, they are:

```
137.3   64.3   66.6   -2.0    6.3    8.6
 64.3  127.2   81.5   13.9   12.9   23.0
 66.6   81.5  132.7  -11.1    9.7   10.8
 -2.0   13.9  -11.1   37.5    2.5    8.7
  6.3   12.9    9.7    2.5   43.0   -3.3
  8.6   23.0   10.8    8.7   -3.3   30.0
```

The response to a stress is d = e C⁻¹, in pC/N:

```
-0.70  -1.01   0.95   0.83   0.79   1.98
-0.12   0.10  -0.47  -0.57   0.35   0.61
-0.08  -0.45   0.75   0.21  -0.45   0.44
```

Over all directions, the largest longitudinal coefficient, the charge on two faces for a force across them, is 1.3 ± 0.1 pC/N, along (-0.85, 0.51, -0.10). Worked out again, it changes by 0.03 with every frequency raised by 0.06%, as the tests moved the first frozen mode, with its noise added in quadrature; by 0.02 with the Born charges raised by the program's estimate of their error. In quadrature those give 0.03. With the field's response in HSE06 instead it is 1.3 pC/N, which the error bar leaves out. The strained cells' mesh, cutoff and step weren't tested, and aren't in these error bars. In Kelvin's form, which doubles the shear constants, the lowest eigenvalue of the elastic constants is 32.7 GPa.

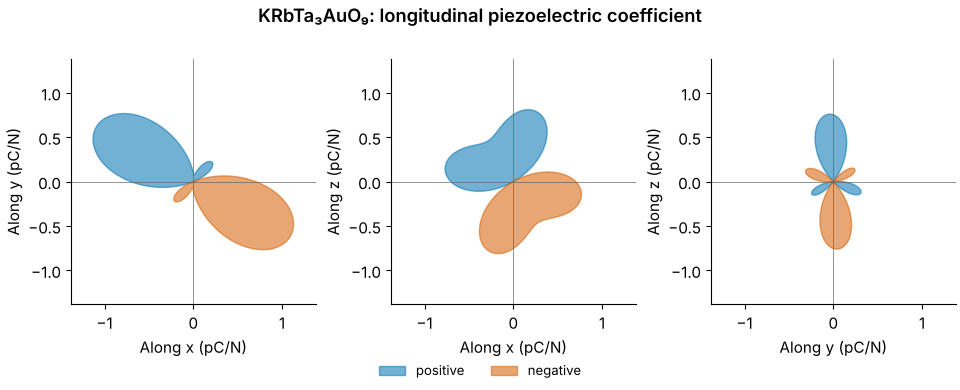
The longitudinal piezoelectric coefficient of ordering F1-8 (P1) in the three Cartesian planes. The distance from the centre is its size along that direction, and the colour its sign. A plane that looks empty has almost none.

### Polarisation

The point group 1 is polar. A polarisation has a meaning only against a non-polar reference, and the nearest centrosymmetric arrangement that was found in this cell needs an atom to move by 2.98 Å, so none is given.

### Second harmonics

Third-order perturbation theory in r²SCAN gives the electrons' static second-order susceptibility, half of which is the second-harmonic tensor. In pm/V, with the harmonic's polarisation as rows and the pump's pairs xx, yy, zz, yz, xz and xy as columns, it returned the susceptibility:

```
 0.1118  -0.0383  -0.1468   0.1172   0.0865   0.2442
 0.2442   0.0258   0.1121  -0.0808   0.1172  -0.0383
 0.0865  -0.0808  -0.0147   0.1121  -0.1468   0.1172
```

Halved and averaged over the symmetry, that is:

```
 0.056  -0.019  -0.073   0.059   0.043   0.122
 0.122   0.013   0.056  -0.040   0.059  -0.019
 0.043  -0.040  -0.007   0.056  -0.073   0.059
```

The largest static second-harmonic coefficient is d₁₆ = 0.122 ± 0.007 pm/V, and the root mean square for a powder is 0.122. That error bar is the program's own estimate, and leaves out the cutoff and the relaxation's tolerance, which can matter more. These are the limits at long wavelength. The indices' dispersion, which decides whether the phases can be matched, isn't included.

These values belong to single orderings and aren't averaged. A disordered crystal that holds each ordering and its inverse equally has no net piezoelectricity, polarisation or second harmonic.

The error bars are numerical, and rounded up. They leave out the functional's own error, which is usually the larger, and all effects of temperature.

These are this log's own runs. The modes and the unstrained crystal's tensors are from those of the earlier logs, whose wall times name their builds.

```
Our DFT code, r²SCAN+rVV10, the stress and forces of a strained cell: 60 atoms (P1 at rest), 4×3×3 k-points, 500 eV, 27 s (median of 12 runs) on one NVIDIA GB200 GPU
```

## Limits

All values are at 0 K, for a single domain.
